# Raman spectra of a single crystal: RbXeF3, polymorph S37

The nominal charges in RbXeF3 are Rb +1, Xe +2 and F -1.

The modes are from r²SCAN+rVV10, and the response to a field from r²SCAN, in our DFT code.

A single crystal shows a mode's Raman tensor entry by entry. With the laser polarised along i and the analyser along j, a line's area goes as the square of the entry ij, summed over a degenerate mode's partners, times (ν₀ − ν)⁴ (n + 1)/ν, as in a powder. So turning the crystal sorts the lines by symmetry. The tensors are those calculated for the Raman spectrum, in the Cartesian axes of the relaxed cell, and are printed in its log.

The largest area is that of the mode at 490 cm⁻¹ (A) in the geometry yy, where the squared entry is 15.3902 Å⁴/amu. With that as 100, at 532 nm and 300 K, the areas are:

| cm⁻¹ | Symmetry | xx | yy | zz | yz | xz | xy |
| --- | --- | --- | --- | --- | --- | --- | --- |
| 30.3 | A | 0.1 | 2.5 | 4.4 | 0.0 | 0.9 | 0.0 |
| 32.9 | B | 0.0 | 0.0 | 0.0 | 8.0 | 0.0 | 0.4 |
| 47.4 | B | 0.0 | 0.0 | 0.0 | 19.5 | 0.0 | 2.2 |
| 47.8 | A | 0.5 | 0.2 | 0.0 | 0.0 | 2.0 | 0.0 |
| 54.2 | A | 3.1 | 4.9 | 4.6 | 0.0 | 37.4 | 0.0 |
| 70.3 | A | 3.4 | 3.5 | 1.9 | 0.0 | 2.9 | 0.0 |
| 78.1 | B | 0.0 | 0.0 | 0.0 | 0.6 | 0.0 | 2.2 |
| 84.2 | B | 0.0 | 0.0 | 0.0 | 21.2 | 0.0 | 9.7 |
| 85.0 | A | 38.7 | 6.8 | 1.3 | 0.0 | 1.9 | 0.0 |
| 94.0 | A | 0.6 | 5.4 | 2.5 | 0.0 | 0.5 | 0.0 |
| 95.3 | B | 0.0 | 0.0 | 0.0 | 0.4 | 0.0 | 3.3 |
| 127.8 | A | 13.7 | 21.1 | 3.4 | 0.0 | 19.8 | 0.0 |
| 128.3 | B | 0.0 | 0.0 | 0.0 | 23.7 | 0.0 | 0.7 |
| 161.9 | A | 0.9 | 0.0 | 0.3 | 0.0 | 0.2 | 0.0 |
| 170.2 | B | 0.0 | 0.0 | 0.0 | 0.1 | 0.0 | 0.1 |
| 185.8 | A | 0.4 | 0.1 | 0.0 | 0.0 | 1.3 | 0.0 |
| 189.7 | B | 0.0 | 0.0 | 0.0 | 0.0 | 0.0 | 0.1 |
| 192.3 | A | 0.0 | 0.0 | 0.1 | 0.0 | 0.1 | 0.0 |
| 197.3 | B | 0.0 | 0.0 | 0.0 | 0.2 | 0.0 | 0.0 |
| 206.6 | B | 0.0 | 0.0 | 0.0 | 0.5 | 0.0 | 0.0 |
| 207.7 | A | 0.2 | 0.5 | 0.0 | 0.0 | 0.0 | 0.0 |
| 239.1 | B | 0.0 | 0.0 | 0.0 | 0.0 | 0.0 | 0.0 |
| 243.5 | A | 0.7 | 0.3 | 0.6 | 0.0 | 0.1 | 0.0 |
| 478.4 | A | 0.3 | 0.9 | 0.0 | 0.0 | 1.0 | 0.0 |
| 485.2 | B | 0.0 | 0.0 | 0.0 | 0.0 | 0.0 | 0.7 |
| 490.0 | A | 64.5 | 100.0 | 35.7 | 0.0 | 1.6 | 0.0 |
| 493.7 | B | 0.0 | 0.0 | 0.0 | 1.9 | 0.0 | 39.7 |

The polar modes' values are for transverse waves, and a geometry that makes a longitudinal or an oblique wave would shift them.

The Raman tensors are static ones, which hold for a laser well below the crystal's electronic transitions. On its k-mesh, r²SCAN+rVV10 gives 2.39 eV for both the gap and the smallest direct gap. The r²SCAN run for the field gives a gap of 2.41 eV on its own mesh. HSE06 gives 3.84 eV, on the mesh of its run in a field. The laser's 2.33 eV is 0.06 eV below the smallest calculated gap, where the approach to resonance can already strengthen some lines more than others.

These gaps are only a guide to where absorption starts, since semilocal functionals tend to make gaps too small, a k-mesh can miss the band edges, and excitons are left out. The modes' frequencies and symmetries don't depend on the laser, but the strengths are those of scattering far from resonance, and a spectrum measured with this laser may have different ones.

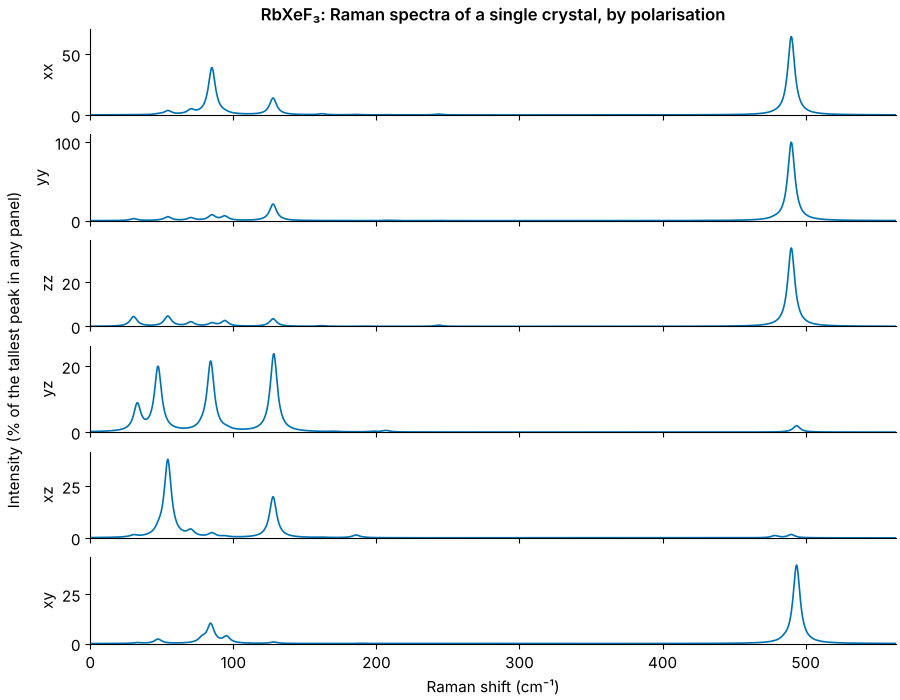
The Raman spectra of a single crystal of polymorph S37 of RbXeF3 at 532 nm and 300 K, with resonance left out. Each panel's two letters are the Cartesian axes along which the incoming and the scattered light are polarised, and each has its own scale. Lines are drawn 6 cm⁻¹ wide.
